# Infrared spectrum and reflectivity: Na5SbO, polymorph S1

The nominal charges in Na5SbO are Na +1, Sb -3 and O -2.

## The lines

A vibration absorbs infrared light if it moves charge. Its dipole p is the sum over the atoms of the Born charge times the mass-weighted eigenvector over the root of the mass. The modes are from r²SCAN+rVV10 and the Born charges from r²SCAN, both in our DFT code. A line's strength, averaged over directions, is 974.88 |p|² in km/mol of cells, with p in e/√amu. For the strongest, at 356 cm⁻¹ (B2u), that is 974.88 × 1.93962 = 1890.9 km/mol, or 472.7 for each of the cell's 4 formula units.

| cm⁻¹ | µm | Symmetry | Strength (km/mol per formula unit) | Share of all (%) | Share along x, y, z (%) | Kinetic energy and motion |
| --- | --- | --- | --- | --- | --- | --- |
| 52.3 | 191.4 | B1u (∥ c) | 1.26 | 0.1 | 0 0 100 | Sb 70%, Na 30% |
| 62.8 | 159.3 | B2u (∥ b) | 7.63 | 0.4 | 0 100 0 | Na 98% |
| 78.2 | 127.9 | B3u (∥ a) | 1.25 | 0.1 | 100 0 0 | Sb 81%, Na 18% |
| 89.7 | 111.4 | B3u (∥ a) | 34.2 | 1.8 | 100 0 0 | Na 88% |
| 92.4 | 108.2 | B1u (∥ c) | 98.8 | 5.3 | 0 0 100 | Na 62%, Sb 37% |
| 95.2 | 105.0 | B3u (∥ a) | 103 | 5.5 | 100 0 0 | Sb 50%, Na 44% |
| 102.3 | 97.7 | B2u (∥ b) | 15.7 | 0.8 | 0 100 0 | Na 82%, Sb 16% |
| 109.5 | 91.3 | B1u (∥ c) | 31.9 | 1.7 | 0 0 100 | Na 68%, Sb 31% |
| 115.4 | 86.7 | B2u (∥ b) | 21.3 | 1.1 | 0 100 0 | Na 79%, Sb 18% |
| 123.8 | 80.8 | B3u (∥ a) | 7.57 | 0.4 | 100 0 0 | Na 98% |
| 128.7 | 77.7 | B1u (∥ c) | 4.91 | 0.3 | 0 0 100 | Na 82% |
| 143.3 | 69.8 | B2u (∥ b) | 8.95 | 0.5 | 0 100 0 | Na 99% |
| 148.1 | 67.5 | B2u (∥ b) | 64.2 | 3.4 | 0 100 0 | Na 84%, Sb 16% |
| 155.8 | 64.2 | B3u (∥ a) | 31.2 | 1.7 | 100 0 0 | Na 95% |
| 171.2 | 58.4 | B3u (∥ a) | 0.0033 | 0.0 | 100 0 0 | Na 83% |
| 185.1 | 54.0 | B1u (∥ c) | 4.87 | 0.3 | 0 0 100 | Na 98% |
| 198.9 | 50.3 | B2u (∥ b) | 49.6 | 2.6 | 0 100 0 | Na 98% |
| 206.9 | 48.3 | B2u (∥ b) | 0.687 | 0.0 | 0 100 0 | Na 100% |
| 214.1 | 46.7 | B3u (∥ a) | 41.0 | 2.2 | 100 0 0 | Na 95% |
| 214.2 | 46.7 | B1u (∥ c) | 10.7 | 0.6 | 0 0 100 | Na 96% |
| 227.3 | 44.0 | B1u (∥ c) | 70.3 | 3.8 | 0 0 100 | Na 90% |
| 234.5 | 42.7 | B3u (∥ a) | 0.607 | 0.0 | 100 0 0 | Na 96% |
| 239.6 | 41.7 | B1u (∥ c) | 16.4 | 0.9 | 0 0 100 | Na 100% |
| 263.2 | 38.0 | B3u (∥ a) | 69.3 | 3.7 | 100 0 0 | Na 86% |
| 279.1 | 35.8 | B1u (∥ c) | 11.8 | 0.6 | 0 0 100 | Na 97% |
| 293.2 | 34.1 | B3u (∥ a) | 243 | 13.0 | 100 0 0 | O 66%, Na 34%; stretches Na–O |
| 306.6 | 32.6 | B1u (∥ c) | 142 | 7.6 | 0 0 100 | O 91%; stretches Na–O |
| 356.3 | 28.1 | B2u (∥ b) | 473 | 25.3 | 0 100 0 | O 86%; stretches Na–O |
| 363.2 | 27.5 | B1u (∥ c) | 274 | 14.6 | 0 0 100 | O 77%, Na 23%; stretches Na–O |
| 366.2 | 27.3 | B3u (∥ a) | 32.0 | 1.7 | 100 0 0 | O 83%, Na 17%; stretches Na–O |

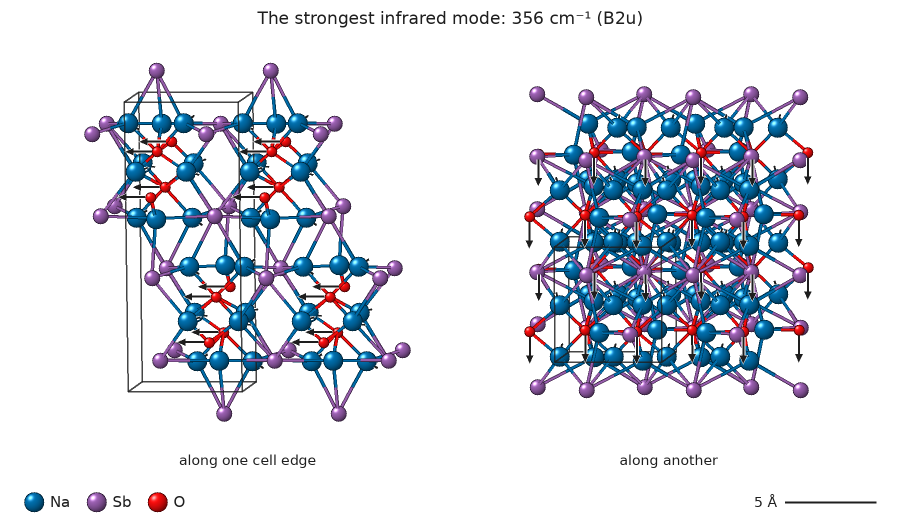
The strongest infrared mode of polymorph S1 of Na5SbO, at 356 cm⁻¹ (B2u). Its kinetic energy and motion: O 86%; stretches Na–O. The arrows give the atoms' displacements, much enlarged and seen along two edges of the cell. Those under 15% of the largest are left out.

## The spectrum

A line's oscillator tensor is S(αβ) = 4π(e²/4πε₀) p(α) p(β)/V, with e²/4πε₀ = 14.400 eV Å and V = 597.01 Å³, times 521.47² to put it in cm⁻². With ε∞, from the permittivity's run, in the last row:

| cm⁻¹ | S xx | yy | zz | yz | xz | xy |
| --- | --- | --- | --- | --- | --- | --- |
| 52.3 | 0 | 0 | 426 | 0 | 0 | 0 |
| 62.8 | 0 | 2581 | 0 | 0 | 0 | 0 |
| 78.2 | 422 | 0 | 0 | 0 | 0 | 0 |
| 89.7 | 11579 | 0 | 0 | 0 | 0 | 0 |
| 92.4 | 0 | 0 | 33424 | 0 | 0 | 0 |
| 95.2 | 34985 | 0 | 0 | 0 | 0 | 0 |
| 102.3 | 0 | 5314 | 0 | 0 | 0 | 0 |
| 109.5 | 0 | 0 | 10777 | 0 | 0 | 0 |
| 115.4 | 0 | 7191 | 0 | 0 | 0 | 0 |
| 123.8 | 2561 | 0 | 0 | 0 | 0 | 0 |
| 128.7 | 0 | 0 | 1662 | 0 | 0 | 0 |
| 143.3 | 0 | 3026 | 0 | 0 | 0 | 0 |
| 148.1 | 0 | 21726 | 0 | 0 | 0 | 0 |
| 155.8 | 10558 | 0 | 0 | 0 | 0 | 0 |
| 171.2 | 1 | 0 | 0 | 0 | 0 | 0 |
| 185.1 | 0 | 0 | 1646 | 0 | 0 | 0 |
| 198.9 | 0 | 16759 | 0 | 0 | 0 | 0 |
| 206.9 | 0 | 232 | 0 | 0 | 0 | 0 |
| 214.1 | 13872 | 0 | 0 | 0 | 0 | 0 |
| 214.2 | 0 | 0 | 3624 | 0 | 0 | 0 |
| 227.3 | 0 | 0 | 23787 | 0 | 0 | 0 |
| 234.5 | 205 | 0 | 0 | 0 | 0 | 0 |
| 239.6 | 0 | 0 | 5543 | 0 | 0 | 0 |
| 263.2 | 23445 | 0 | 0 | 0 | 0 | 0 |
| 279.1 | 0 | 0 | 3993 | 0 | 0 | 0 |
| 293.2 | 82184 | 0 | 0 | 0 | 0 | 0 |
| 306.6 | 0 | 0 | 47895 | 0 | 0 | 0 |
| 356.3 | 0 | 159867 | 0 | 0 | 0 | 0 |
| 363.2 | 0 | 0 | 92619 | 0 | 0 | 0 |
| 366.2 | 10805 | 0 | 0 | 0 | 0 | 0 |
| ε∞ | 6.163 | 5.496 | 5.761 | 0.000 | 0.000 | 0.000 |

Each line is a damped oscillator, which adds S/(ω₀² − ω² − iγω) to ε∞. A harmonic calculation gives no γ, so for drawing and tabulating the curves it is set to 3 cm⁻¹ plus 2% of ω₀, which is a setting and not a result. The peaks' heights rest on that, and their areas don't. With the complex index N = √ε, the reflectivity at normal incidence is |(N − 1)/(N + 1)|² and the absorption coefficient is 4πω Im N, with ω in cm⁻¹. Where a line is strong enough for its longitudinal frequency to lie well above it compared with the damping, the real part of the permittivity along its polarisation is negative over much of the range between the two, so light of that polarisation is strongly reflected there (a reststrahlen band), with a peak reflectivity that depends on the assumed damping.

| cm⁻¹ | ε xx (real, imaginary) | ε yy (real, imaginary) | ε zz (real, imaginary) | Reflectivity along x, y, z (%) | Mean absorption (cm⁻¹) |
| --- | --- | --- | --- | --- | --- |
| 5 | 13.83, 0.02 | 10.03, 0.01 | 12.79, 0.02 | 33.2 27.0 31.7 | 0.121 |
| 10 | 13.88, 0.03 | 10.06, 0.02 | 12.84, 0.03 | 33.3 27.1 31.8 | 0.490 |
| 15 | 13.96, 0.05 | 10.10, 0.03 | 12.92, 0.05 | 33.4 27.2 31.9 | 1.13 |
| 20 | 14.09, 0.07 | 10.16, 0.04 | 13.04, 0.07 | 33.6 27.3 32.1 | 2.10 |
| 25 | 14.26, 0.10 | 10.25, 0.05 | 13.20, 0.09 | 33.8 27.5 32.3 | 3.48 |
| 30 | 14.47, 0.12 | 10.37, 0.07 | 13.41, 0.12 | 34.1 27.7 32.6 | 5.41 |
| 35 | 14.75, 0.16 | 10.53, 0.09 | 13.69, 0.16 | 34.4 28.0 33.0 | 8.15 |
| 40 | 15.10, 0.20 | 10.76, 0.13 | 14.08, 0.22 | 34.9 28.4 33.5 | 12.3 |
| 45 | 15.54, 0.25 | 11.08, 0.19 | 14.64, 0.35 | 35.4 28.9 34.3 | 20.0 |
| 50 | 16.10, 0.32 | 11.61, 0.33 | 15.59, 1.18 | 36.1 29.8 35.6 | 49.6 |
| 55 | 16.83, 0.41 | 12.63, 0.76 | 14.23, 1.04 | 37.0 31.5 33.8 | 67.9 |
| 60 | 17.79, 0.56 | 14.99, 3.72 | 15.50, 0.59 | 38.0 35.6 35.4 | 155 |
| 65 | 19.12, 0.78 | 5.66, 4.67 | 16.76, 0.69 | 39.4 24.1 36.9 | 297 |
| 70 | 21.04, 1.20 | 8.11, 0.91 | 18.40, 0.97 | 41.3 23.3 38.7 | 118 |
| 75 | 24.10, 2.22 | 9.39, 0.47 | 20.83, 1.55 | 43.9 25.8 41.1 | 148 |
| 80 | 27.78, 4.18 | 10.24, 0.40 | 24.95, 2.91 | 46.7 27.5 44.6 | 251 |
| 85 | 37.91, 9.78 | 11.06, 0.46 | 33.32, 7.46 | 52.8 28.9 50.3 | 534 |
| 90 | 35.82, 40.18 | 12.10, 0.69 | 49.08, 38.01 | 60.7 30.7 61.8 | 2130 |
| 95 | 6.77, 79.01 | 13.81, 1.44 | -24.59, 35.34 | 71.9 33.3 75.8 | 4788 |
| 100 | -25.85, 17.08 | 16.48, 6.12 | -7.40, 8.25 | 81.8 38.5 63.3 | 3817 |
| 105 | -11.09, 5.21 | 7.36, 5.70 | 3.81, 7.47 | 79.3 28.2 31.0 | 2602 |
| 110 | -4.26, 2.59 | 11.63, 3.53 | -4.16, 19.72 | 66.5 31.2 57.8 | 2833 |
| 115 | -0.24, 1.80 | 10.02, 12.20 | -5.56, 4.41 | 22.7 40.1 64.4 | 2518 |
| 120 | 2.83, 2.32 | 4.44, 3.48 | -1.01, 1.91 | 12.8 19.3 35.1 | 1346 |
| 125 | 1.28, 3.88 | 7.52, 1.49 | 1.78, 1.82 | 21.7 22.3 9.3 | 1086 |
| 130 | 2.66, 1.26 | 9.76, 1.33 | 1.24, 2.52 | 8.2 26.8 14.5 | 802 |
| 135 | 4.35, 0.84 | 12.23, 1.94 | 2.36, 0.85 | 12.9 31.2 5.9 | 425 |
| 140 | 5.77, 0.83 | 16.03, 4.80 | 3.48, 0.52 | 17.3 37.3 9.4 | 530 |
| 145 | 7.32, 1.17 | 17.34, 14.75 | 4.28, 0.39 | 21.6 45.3 12.2 | 1188 |
| 150 | 9.57, 2.71 | -5.57, 18.16 | 4.91, 0.32 | 27.3 58.8 14.4 | 2520 |
| 155 | 8.15, 10.66 | -2.56, 4.24 | 5.44, 0.29 | 37.4 46.3 16.0 | 2352 |
| 160 | 0.65, 4.06 | 1.10, 1.74 | 5.91, 0.27 | 24.7 9.8 17.4 | 1383 |
| 165 | 3.00, 1.33 | 3.10, 1.01 | 6.35, 0.27 | 9.4 8.9 18.7 | 491 |
| 170 | 4.41, 0.72 | 4.43, 0.73 | 6.79, 0.29 | 13.0 13.0 19.9 | 285 |
| 175 | 5.34, 0.51 | 5.48, 0.65 | 7.27, 0.37 | 15.8 16.3 21.1 | 232 |
| 180 | 6.05, 0.43 | 6.46, 0.70 | 7.85, 0.65 | 17.9 19.1 22.6 | 257 |
| 185 | 6.68, 0.41 | 7.59, 0.96 | 7.65, 1.60 | 19.6 22.1 22.6 | 420 |
| 190 | 7.30, 0.44 | 9.20, 1.82 | 7.42, 0.74 | 21.2 26.0 21.6 | 411 |
| 195 | 7.99, 0.54 | 11.38, 5.62 | 8.13, 0.53 | 22.8 32.7 23.2 | 816 |
| 200 | 8.84, 0.78 | 2.06, 11.09 | 8.86, 0.60 | 24.8 40.8 24.8 | 1993 |
| 205 | 10.08, 1.46 | 0.66, 3.20 | 9.76, 0.88 | 27.4 20.8 26.6 | 1300 |
| 210 | 11.74, 4.21 | 2.45, 1.29 | 10.97, 1.81 | 31.9 7.7 29.2 | 1123 |
| 215 | 5.48, 8.59 | 3.59, 0.68 | 10.60, 3.61 | 33.3 10.0 29.8 | 2036 |
| 220 | 4.03, 2.71 | 4.32, 0.45 | 12.08, 3.82 | 16.3 12.4 32.0 | 1191 |
| 225 | 5.71, 1.21 | 4.84, 0.33 | 13.28, 10.67 | 17.4 14.1 39.7 | 1600 |
| 230 | 6.88, 0.86 | 5.24, 0.27 | 1.23, 9.86 | 20.3 15.4 39.7 | 2224 |
| 235 | 7.74, 0.83 | 5.57, 0.23 | 3.03, 4.17 | 22.4 16.4 20.7 | 1209 |
| 240 | 8.59, 0.80 | 5.85, 0.20 | 3.16, 4.26 | 24.3 17.2 21.0 | 1221 |
| 245 | 9.60, 0.97 | 6.10, 0.19 | 3.34, 1.82 | 26.4 18.0 11.9 | 694 |
| 250 | 10.90, 1.43 | 6.34, 0.18 | 4.63, 0.97 | 28.9 18.6 14.0 | 500 |
| 255 | 12.74, 2.72 | 6.56, 0.18 | 5.58, 0.71 | 32.3 19.2 16.7 | 602 |
| 260 | 14.28, 7.42 | 6.77, 0.18 | 6.36, 0.62 | 37.4 19.8 18.8 | 1209 |
| 265 | 5.92, 9.86 | 6.99, 0.19 | 7.08, 0.65 | 35.9 20.4 20.7 | 2029 |
| 270 | 6.21, 4.07 | 7.21, 0.20 | 7.85, 0.82 | 23.5 20.9 22.6 | 1090 |
| 275 | 9.17, 3.01 | 7.44, 0.21 | 8.65, 1.46 | 26.9 21.5 24.7 | 894 |
| 280 | 12.40, 3.88 | 7.68, 0.23 | 8.17, 2.29 | 32.5 22.1 24.3 | 1153 |
| 285 | 16.69, 7.60 | 7.94, 0.26 | 8.58, 1.51 | 39.6 22.7 24.6 | 1444 |
| 290 | 18.85, 21.18 | 8.22, 0.29 | 9.95, 1.63 | 50.3 23.3 27.3 | 3021 |
| 295 | -6.93, 27.29 | 8.54, 0.33 | 11.79, 2.61 | 63.5 24.0 30.9 | 5712 |
| 300 | -10.01, 9.57 | 8.90, 0.38 | 14.30, 5.81 | 68.6 24.8 36.1 | 5368 |
| 305 | -5.76, 4.05 | 9.32, 0.45 | 11.99, 15.50 | 66.8 25.7 44.3 | 5817 |
| 310 | -2.98, 2.18 | 9.81, 0.54 | -1.25, 11.34 | 59.4 26.7 46.7 | 5752 |
| 315 | -1.20, 1.37 | 10.41, 0.68 | 0.09, 4.26 | 43.3 27.8 28.2 | 3666 |
| 320 | 0.02, 0.95 | 11.15, 0.86 | 2.42, 2.19 | 16.6 29.2 11.7 | 1957 |
| 325 | 0.92, 0.71 | 12.10, 1.15 | 4.09, 1.49 | 2.9 30.8 13.1 | 1191 |
| 330 | 1.62, 0.57 | 13.37, 1.60 | 5.42, 1.25 | 2.5 32.8 16.7 | 975 |
| 335 | 2.20, 0.48 | 15.14, 2.38 | 6.64, 1.27 | 4.3 35.3 20.0 | 999 |
| 340 | 2.69, 0.43 | 17.74, 3.91 | 7.94, 1.52 | 6.2 38.7 23.2 | 1227 |
| 345 | 3.15, 0.43 | 21.75, 7.43 | 9.54, 2.11 | 8.0 43.4 26.8 | 1802 |
| 350 | 3.61, 0.49 | 26.87, 17.42 | 11.72, 3.51 | 9.9 50.5 31.3 | 3287 |
| 355 | 4.12, 0.70 | 15.87, 41.60 | 14.74, 7.27 | 11.9 61.1 37.7 | 7252 |
| 360 | 4.65, 1.34 | -15.85, 28.86 | 14.73, 18.29 | 14.5 70.6 47.4 | 11066 |
| 365 | 4.05, 2.86 | -13.97, 11.21 | -4.17, 22.04 | 16.8 74.2 59.0 | 12711 |
| 370 | 2.23, 1.98 | -9.11, 5.33 | -7.92, 8.99 | 10.5 74.3 64.0 | 10700 |
| 375 | 2.49, 0.85 | -5.86, 3.03 | -4.94, 4.00 | 6.3 72.4 62.7 | 8071 |
| 380 | 2.93, 0.45 | -3.73, 1.94 | -2.70, 2.19 | 7.2 68.4 56.5 | 6178 |
| 385 | 3.26, 0.29 | -2.24, 1.34 | -1.22, 1.37 | 8.4 61.5 43.8 | 4638 |
| 390 | 3.51, 0.21 | -1.16, 0.98 | -0.19, 0.94 | 9.3 49.6 22.5 | 3223 |
| 395 | 3.70, 0.17 | -0.34, 0.75 | 0.56, 0.69 | 10.0 29.8 5.1 | 2000 |
| 400 | 3.86, 0.14 | 0.31, 0.59 | 1.14, 0.53 | 10.6 8.9 1.5 | 1172 |
| 405 | 4.00, 0.12 | 0.83, 0.48 | 1.59, 0.42 | 11.1 1.8 1.9 | 757 |
| 410 | 4.11, 0.10 | 1.25, 0.40 | 1.96, 0.34 | 11.5 1.0 3.1 | 549 |
| 415 | 4.22, 0.09 | 1.61, 0.33 | 2.27, 0.28 | 11.9 1.8 4.2 | 426 |
| 420 | 4.31, 0.08 | 1.91, 0.28 | 2.53, 0.24 | 12.2 2.8 5.3 | 344 |
| 425 | 4.39, 0.07 | 2.17, 0.24 | 2.75, 0.20 | 12.5 3.8 6.2 | 287 |
| 430 | 4.47, 0.06 | 2.40, 0.21 | 2.94, 0.18 | 12.8 4.7 7.0 | 244 |
| 435 | 4.54, 0.06 | 2.60, 0.19 | 3.11, 0.16 | 13.0 5.5 7.7 | 211 |
| 440 | 4.60, 0.05 | 2.77, 0.17 | 3.26, 0.14 | 13.3 6.3 8.3 | 185 |
| 445 | 4.66, 0.05 | 2.93, 0.15 | 3.39, 0.12 | 13.5 6.9 8.8 | 164 |
| 450 | 4.72, 0.05 | 3.07, 0.13 | 3.51, 0.11 | 13.7 7.5 9.3 | 147 |
| 455 | 4.77, 0.04 | 3.19, 0.12 | 3.62, 0.10 | 13.8 8.0 9.7 | 132 |
| 460 | 4.82, 0.04 | 3.31, 0.11 | 3.72, 0.09 | 14.0 8.5 10.1 | 120 |

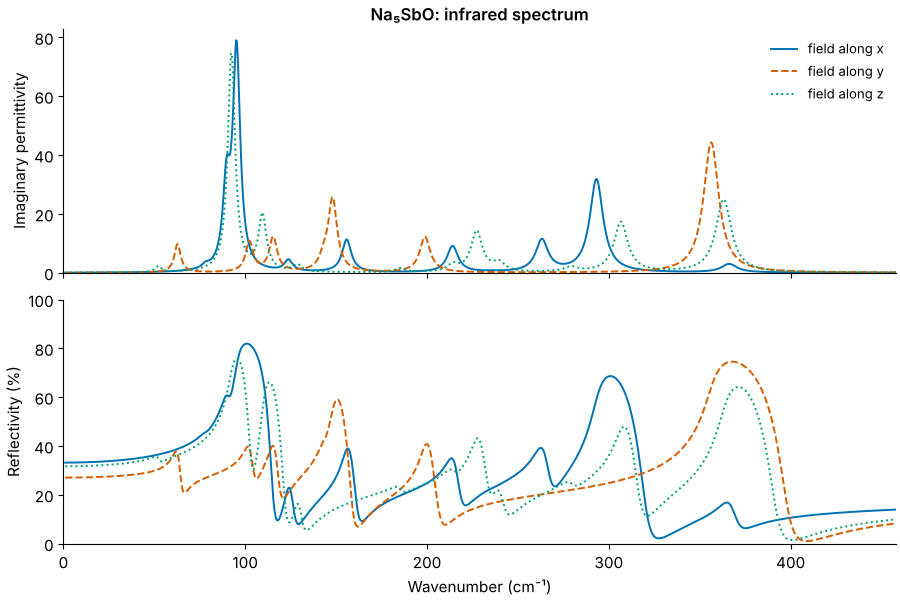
The imaginary permittivity (top) and the reflectivity at normal incidence (bottom) of polymorph S1 of Na5SbO, for light polarised along each Cartesian axis. Each line has an assumed width of 3 cm⁻¹ plus 2% of its frequency.

Without damping, the widest bands of negative permittivity are 293–320 cm⁻¹ along x; 357–398 cm⁻¹ along y; 363–392 cm⁻¹ along z.

## Error bars

The whole strength is 1871 ± 165 km/mol per formula unit. Worked out again, it changes by 164.3 with the Born charges raised by the program's estimate of their error. With the field's response in HSE06 instead it is 1936 km/mol per formula unit, which the error bar leaves out.

The error bars are numerical, and rounded up. They leave out the functional's own error, which is usually the larger, and all effects of temperature.

## Limits

Widths are assumed. Overtones, combinations, free carriers and the shifts that a powder's grains cause are left out.
